# Raman spectra of a single crystal: Se4Si3Cl4, polymorph S1

The nominal charges in Se4Si3Cl4 are Se +4, Si -4 and Cl -1.

The modes are from r²SCAN+rVV10, and the response to a field from r²SCAN, in our DFT code.

A single crystal shows a mode's Raman tensor entry by entry. With the laser polarised along i and the analyser along j, a line's area goes as the square of the entry ij, summed over a degenerate mode's partners, times (ν₀ − ν)⁴ (n + 1)/ν, as in a powder. The tensors are those calculated for the Raman spectrum, in the Cartesian axes of the relaxed cell, and are printed in its log.

The largest area is that of the mode at 96 cm⁻¹ (Ag) in the geometry xx, where the squared entry is 6.3665 Å⁴/amu. With that as 100, at 532 nm and 300 K, the areas are:

| cm⁻¹ | Symmetry | xx | yy | zz | yz | xz | xy |
| --- | --- | --- | --- | --- | --- | --- | --- |
| 45.7 | Ag | 0.0 | 0.0 | 0.7 | 0.0 | 0.4 | 0.5 |
| 46.4 | Ag | 22.2 | 0.1 | 9.7 | 0.0 | 1.3 | 0.2 |
| 49.3 | Ag | 9.3 | 0.3 | 7.0 | 0.2 | 0.5 | 0.2 |
| 50.9 | Ag | 3.2 | 0.8 | 0.1 | 0.0 | 0.1 | 0.9 |
| 55.5 | Ag | 3.8 | 0.9 | 4.5 | 0.2 | 0.3 | 6.3 |
| 58.2 | Ag | 0.8 | 0.3 | 1.6 | 0.2 | 0.0 | 25.2 |
| 62.7 | Ag | 0.0 | 0.9 | 0.2 | 0.1 | 0.2 | 5.4 |
| 64.9 | Ag | 0.3 | 0.4 | 0.3 | 0.0 | 0.3 | 2.0 |
| 71.8 | Ag | 6.6 | 5.6 | 1.1 | 0.0 | 10.7 | 0.2 |
| 90.0 | Ag | 0.2 | 0.0 | 0.1 | 1.9 | 0.0 | 3.2 |
| 95.6 | Ag | 100.0 | 4.8 | 2.7 | 0.0 | 0.5 | 0.1 |
| 109.1 | Ag | 0.0 | 0.0 | 0.0 | 3.5 | 0.0 | 0.2 |
| 125.5 | Ag | 8.6 | 67.8 | 4.7 | 0.0 | 0.1 | 0.0 |
| 146.2 | Ag | 0.0 | 0.2 | 0.0 | 0.4 | 0.0 | 0.3 |
| 147.6 | Ag | 0.2 | 1.1 | 0.2 | 0.2 | 3.6 | 0.1 |
| 151.7 | Ag | 0.2 | 0.1 | 0.1 | 6.4 | 0.0 | 1.3 |
| 157.6 | Ag | 0.0 | 0.6 | 5.5 | 0.0 | 0.2 | 0.0 |
| 182.9 | Ag | 0.1 | 0.0 | 0.0 | 0.0 | 0.0 | 18.3 |
| 216.8 | Ag | 3.0 | 0.2 | 11.4 | 0.3 | 0.3 | 0.1 |
| 219.6 | Ag | 0.0 | 0.1 | 0.9 | 1.9 | 0.0 | 1.0 |
| 220.6 | Ag | 0.3 | 2.2 | 2.9 | 0.0 | 0.8 | 0.0 |
| 237.6 | Ag | 35.5 | 64.0 | 24.8 | 0.0 | 0.0 | 0.0 |
| 240.7 | Ag | 0.3 | 0.6 | 0.3 | 0.1 | 0.1 | 0.6 |
| 348.4 | Ag | 0.0 | 7.8 | 1.2 | 0.0 | 0.1 | 0.0 |
| 360.3 | Ag | 0.0 | 0.0 | 0.0 | 0.1 | 0.0 | 0.8 |
| 374.7 | Ag | 1.7 | 0.1 | 0.1 | 0.0 | 0.0 | 0.0 |
| 414.1 | Ag | 6.0 | 6.1 | 24.5 | 0.1 | 0.0 | 0.0 |
| 439.2 | Ag | 0.0 | 0.0 | 0.0 | 0.1 | 0.0 | 0.1 |
| 468.0 | Ag | 0.0 | 0.0 | 0.0 | 0.0 | 0.0 | 0.4 |
| 485.4 | Ag | 4.3 | 5.3 | 0.1 | 0.0 | 0.1 | 0.0 |
| 590.5 | Ag | 0.5 | 0.3 | 0.1 | 0.0 | 0.1 | 0.0 |
| 591.5 | Ag | 0.1 | 0.1 | 2.0 | 0.0 | 0.0 | 0.0 |
| 603.0 | Ag | 0.0 | 0.0 | 0.0 | 0.4 | 0.0 | 0.2 |

The Raman tensors are static ones, which hold for a laser well below the crystal's electronic transitions. On its k-mesh, r²SCAN+rVV10 gives a gap of 2.96 eV and a smallest direct gap of 3.05 eV. The r²SCAN run for the field gives a gap of 3.04 eV on its own mesh. The laser's 2.33 eV is 0.63 eV below the smallest calculated gap, where the approach to resonance can already strengthen some lines more than others.

These gaps are only a guide to where absorption starts, since semilocal functionals tend to make gaps too small, a k-mesh can miss the band edges, and excitons are left out. The modes' frequencies and symmetries don't depend on the laser, but the strengths are those of scattering far from resonance, and a spectrum measured with this laser may have different ones.

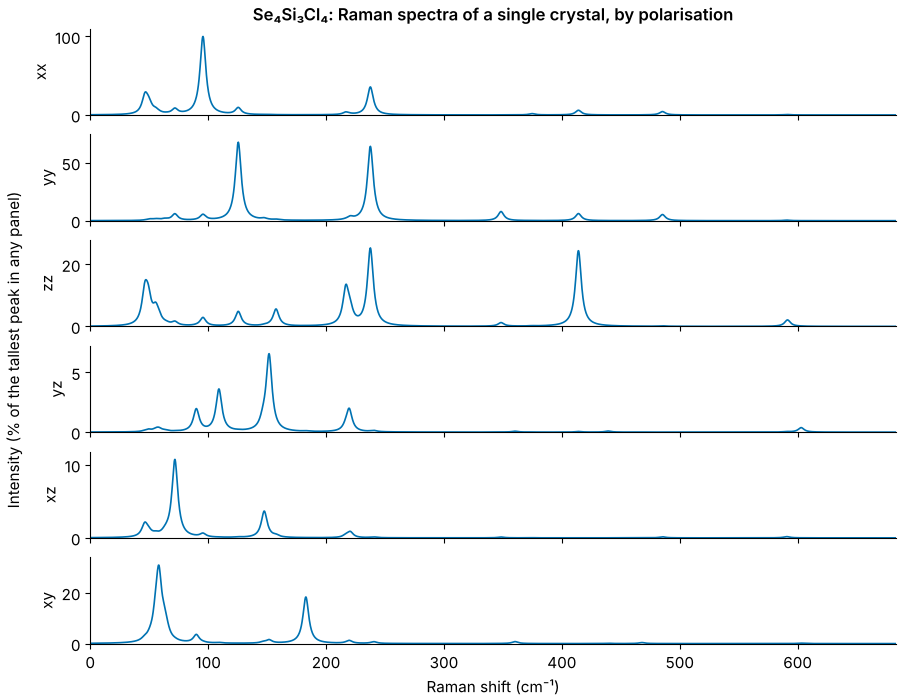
The Raman spectra of a single crystal of polymorph S1 of Se4Si3Cl4 at 532 nm and 300 K, with resonance left out. Each panel's two letters are the Cartesian axes along which the incoming and the scattered light are polarised, and each has its own scale. Lines are drawn 6 cm⁻¹ wide.
